# Powder patterns and thermal motion: KTl2Zn12Ag6Au3F36, polymorph F1-3

DFT here is VASP in r²SCAN+rVV10.

The nominal charges in KTl2Zn12Ag6Au3F36 are K +1, Tl +1, Zn +2, Ag +1, Au +1 and F -1.

The phonons here are calculated in the learned interatomic potential that was used for the structure search.

A powder pattern is how a laboratory would recognise the phase. The lines' places follow from the cell by Bragg's law, λ = 2d sin θ, and their strengths from the structure factor F = Σ f·exp(−2π² g·U·g)·exp(2πi g·r), summed over the atoms. Here g is the reciprocal vector of length 1/d, r an atom's place, U its tensor of mean square displacements, and f its scattering strength. For X-rays f starts at the atomic number and falls with sin θ/λ, and for neutrons it's a fixed length, which doesn't grow with the atomic number. Both come from standard tables for neutral, natural atoms. The wavelength is set to λ = 1.5406 Å (copper Kα₁) throughout.

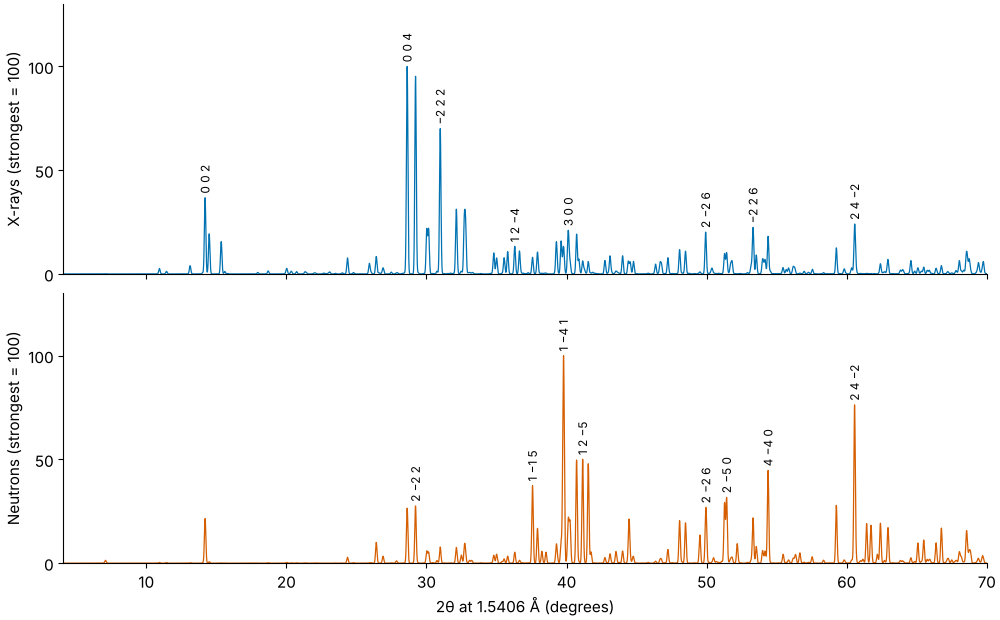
The calculated powder pattern of F1-3, for X-rays (top) and neutrons (bottom). Lines are given a full width of 0.12°, and some strong peaks are labelled, in the conventional cell of F1-3, by the reflection that adds the most at their top.

## Polymorph F1-3

DFT's static cell, in P1, has a = 7.419, b = 9.109 and c = 12.890 Å, with α = 102.4°, β = 92.4° and γ = 113.5°. No thermal expansion could be calculated for it, so that cell is used, and a warm sample's lines would shift.

### Thermal motion

An atom of mass m has U = Σ E·e·e*/(m·ω²), averaged over the mesh's wave vectors and summed over the branches, where E is a mode's energy with its zero-point part and e the atom's part of its eigenvector. These come from the learned potential's harmonic phonons, on a mesh of 8×8×4. A finite mesh misses a little of the longest waves' motion. At 300 K the distinct sites have the following, in Å², with B = 8π²U for the mean.

| Element and Wyckoff letter | x | y | z | Least U | Middle | Greatest | Mean U | B |
| --- | --- | --- | --- | --- | --- | --- | --- | --- |
| F a | 0.6001 | 0.3662 | 0.6468 | 0.0111 | 0.0135 | 0.0156 | 0.0134 | 1.06 |
| F a | 0.7130 | 0.0378 | 0.1420 | 0.0125 | 0.0145 | 0.0192 | 0.0154 | 1.22 |
| F a | 0.9942 | 0.8770 | 0.0929 | 0.0120 | 0.0178 | 0.0197 | 0.0165 | 1.30 |
| F a | 0.1931 | 0.5354 | 0.5946 | 0.0116 | 0.0136 | 0.0226 | 0.0159 | 1.26 |
| F a | 0.5674 | 0.6784 | 0.7367 | 0.0075 | 0.0115 | 0.0221 | 0.0137 | 1.08 |
| F a | 0.7664 | 0.8213 | 0.2641 | 0.0076 | 0.0118 | 0.0221 | 0.0138 | 1.09 |
| F a | 0.4861 | 0.3055 | 0.4071 | 0.0118 | 0.0131 | 0.0224 | 0.0158 | 1.24 |
| F a | 0.3431 | 0.6252 | 0.9096 | 0.0119 | 0.0172 | 0.0195 | 0.0162 | 1.28 |
| F a | 0.6234 | 0.4631 | 0.8590 | 0.0125 | 0.0136 | 0.0196 | 0.0152 | 1.20 |
| F a | 0.7374 | 0.1358 | 0.3538 | 0.0112 | 0.0134 | 0.0157 | 0.0134 | 1.06 |
| F a | 0.0230 | 0.6779 | 0.2287 | 0.0076 | 0.0112 | 0.0186 | 0.0125 | 0.98 |
| F a | 0.9796 | 0.4889 | 0.7715 | 0.0076 | 0.0111 | 0.0183 | 0.0123 | 0.97 |
| F a | 0.2636 | 0.0290 | 0.6476 | 0.0109 | 0.0137 | 0.0153 | 0.0133 | 1.05 |
| F a | 0.3816 | 0.7032 | 0.1419 | 0.0121 | 0.0140 | 0.0190 | 0.0150 | 1.19 |
| F a | 0.6620 | 0.5195 | 0.0867 | 0.0123 | 0.0159 | 0.0285 | 0.0189 | 1.49 |
| F a | 0.8713 | 0.2156 | 0.5929 | 0.0118 | 0.0130 | 0.0225 | 0.0158 | 1.24 |
| F a | 0.2313 | 0.3404 | 0.7363 | 0.0075 | 0.0116 | 0.0224 | 0.0138 | 1.09 |
| F a | 0.4372 | 0.4924 | 0.2668 | 0.0074 | 0.0111 | 0.0204 | 0.0130 | 1.02 |
| F a | 0.1317 | 0.9528 | 0.4078 | 0.0116 | 0.0130 | 0.0225 | 0.0157 | 1.24 |
| F a | 0.9853 | 0.2840 | 0.9100 | 0.0123 | 0.0157 | 0.0320 | 0.0200 | 1.58 |
| F a | 0.2895 | 0.1288 | 0.8602 | 0.0129 | 0.0137 | 0.0213 | 0.0160 | 1.26 |
| F a | 0.3987 | 0.8011 | 0.3541 | 0.0110 | 0.0133 | 0.0151 | 0.0131 | 1.03 |
| F a | 0.6943 | 0.3438 | 0.2289 | 0.0076 | 0.0123 | 0.0243 | 0.0147 | 1.16 |
| F a | 0.6419 | 0.1535 | 0.7647 | 0.0073 | 0.0121 | 0.0286 | 0.0160 | 1.26 |
| F a | 0.9343 | 0.6959 | 0.6456 | 0.0122 | 0.0133 | 0.0150 | 0.0135 | 1.06 |
| F a | 0.0444 | 0.3687 | 0.1421 | 0.0123 | 0.0137 | 0.0194 | 0.0151 | 1.20 |
| F a | 0.3477 | 0.2147 | 0.0910 | 0.0123 | 0.0161 | 0.0288 | 0.0191 | 1.51 |
| F a | 0.5184 | 0.8601 | 0.5942 | 0.0118 | 0.0131 | 0.0225 | 0.0158 | 1.25 |
| F a | 0.8959 | 0.0071 | 0.7314 | 0.0075 | 0.0112 | 0.0213 | 0.0133 | 1.05 |
| F a | 0.1078 | 0.1601 | 0.2684 | 0.0076 | 0.0117 | 0.0225 | 0.0140 | 1.10 |
| F a | 0.8094 | 0.6307 | 0.4048 | 0.0117 | 0.0138 | 0.0228 | 0.0161 | 1.27 |
| F a | 0.6722 | 0.9800 | 0.9132 | 0.0122 | 0.0157 | 0.0309 | 0.0196 | 1.55 |
| F a | 0.9522 | 0.7973 | 0.8577 | 0.0123 | 0.0134 | 0.0185 | 0.0148 | 1.17 |
| F a | 0.0693 | 0.4705 | 0.3551 | 0.0122 | 0.0133 | 0.0150 | 0.0135 | 1.07 |
| F a | 0.3572 | 0.0134 | 0.2339 | 0.0075 | 0.0111 | 0.0214 | 0.0133 | 1.05 |
| F a | 0.3098 | 0.8200 | 0.7715 | 0.0076 | 0.0110 | 0.0185 | 0.0124 | 0.98 |
| K a | 0.5016 | 0.0834 | 0.5017 | 0.0117 | 0.0139 | 0.0162 | 0.0139 | 1.10 |
| Zn a | 0.2742 | 0.5808 | 0.7539 | 0.0088 | 0.0089 | 0.0109 | 0.0095 | 0.75 |
| Zn a | 0.0609 | 0.9182 | 0.2485 | 0.0087 | 0.0090 | 0.0110 | 0.0096 | 0.76 |
| Zn a | 0.7704 | 0.5823 | 0.7503 | 0.0081 | 0.0095 | 0.0129 | 0.0102 | 0.80 |
| Zn a | 0.5633 | 0.9164 | 0.2496 | 0.0082 | 0.0096 | 0.0132 | 0.0103 | 0.81 |
| Zn a | 0.9375 | 0.2477 | 0.7530 | 0.0088 | 0.0093 | 0.0117 | 0.0099 | 0.78 |
| Zn a | 0.7276 | 0.5822 | 0.2443 | 0.0087 | 0.0095 | 0.0115 | 0.0099 | 0.78 |
| Zn a | 0.4380 | 0.2497 | 0.7530 | 0.0077 | 0.0095 | 0.0136 | 0.0103 | 0.81 |
| Zn a | 0.2308 | 0.5838 | 0.2496 | 0.0079 | 0.0095 | 0.0123 | 0.0099 | 0.78 |
| Zn a | 0.6054 | 0.9172 | 0.7553 | 0.0086 | 0.0095 | 0.0114 | 0.0098 | 0.78 |
| Zn a | 0.3998 | 0.2532 | 0.2474 | 0.0088 | 0.0094 | 0.0115 | 0.0099 | 0.78 |
| Zn a | 0.1029 | 0.9163 | 0.7506 | 0.0083 | 0.0096 | 0.0132 | 0.0104 | 0.82 |
| Zn a | 0.8999 | 0.2498 | 0.2513 | 0.0084 | 0.0097 | 0.0148 | 0.0110 | 0.86 |
| Ag a | 0.1608 | 0.7412 | 0.5005 | 0.0147 | 0.0189 | 0.0240 | 0.0192 | 1.52 |
| Ag a | 0.6823 | 0.2495 | 0.0144 | 0.0198 | 0.0339 | 0.1337 | 0.0624 | 4.93 |
| Ag a | 0.3301 | 0.4118 | 0.9960 | 0.0137 | 0.0178 | 0.1024 | 0.0446 | 3.52 |
| Ag a | 0.8418 | 0.4265 | 0.5005 | 0.0148 | 0.0186 | 0.0251 | 0.0195 | 1.54 |
| Ag a | 0.0058 | 0.0858 | 0.0024 | 0.0133 | 0.0183 | 0.1406 | 0.0574 | 4.53 |
| Ag a | 0.6685 | 0.7506 | 0.0011 | 0.0135 | 0.0232 | 0.1228 | 0.0532 | 4.20 |
| Au a | 0.3377 | 0.4193 | 0.5001 | 0.0103 | 0.0121 | 0.0162 | 0.0129 | 1.01 |
| Au a | 0.0017 | 0.0842 | 0.5007 | 0.0102 | 0.0118 | 0.0170 | 0.0130 | 1.03 |
| Au a | 0.6660 | 0.7469 | 0.5003 | 0.0103 | 0.0121 | 0.0162 | 0.0128 | 1.01 |
| Tl a | 0.3413 | 0.9268 | 0.9986 | 0.0196 | 0.0223 | 0.0451 | 0.0290 | 2.29 |
| Tl a | 0.9905 | 0.5728 | 0.9987 | 0.0191 | 0.0240 | 0.0467 | 0.0299 | 2.36 |

| T (K) | Mean U of F | Mean U of K | Mean U of Zn | Mean U of Ag | Mean U of Au | Mean U of Tl |
| --- | --- | --- | --- | --- | --- | --- |
| 0 | 0.0042 | 0.0031 | 0.0018 | 0.0031 | 0.0014 | 0.0020 |
| 100 | 0.0065 | 0.0055 | 0.0038 | 0.0146 | 0.0045 | 0.0100 |
| 200 | 0.0105 | 0.0096 | 0.0069 | 0.0286 | 0.0087 | 0.0197 |
| 300 | 0.0150 | 0.0139 | 0.0101 | 0.0427 | 0.0129 | 0.0295 |
| 400 | 0.0196 | 0.0184 | 0.0133 | 0.0569 | 0.0172 | 0.0393 |
| 600 | 0.0290 | 0.0273 | 0.0198 | 0.0853 | 0.0257 | 0.0589 |
| 900 | 0.0432 | 0.0409 | 0.0296 | 0.1279 | 0.0385 | 0.0883 |

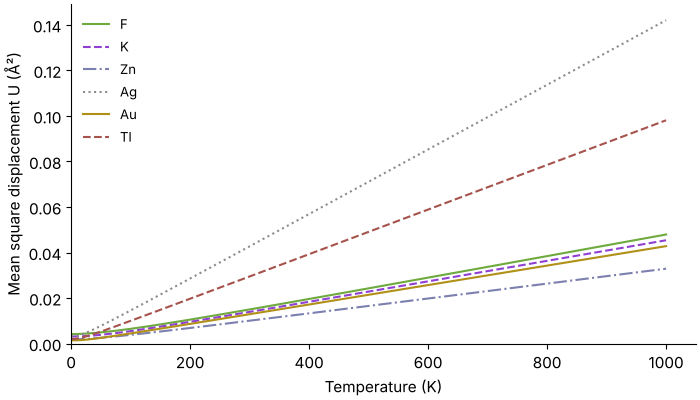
The harmonic mean square displacement along one direction in F1-3, averaged over directions and over each element's atoms. What remains at 0 K is zero-point motion.

### The strongest X-ray line, worked through

For 0 0 4, d = 3.1162 Å, so 2θ = 28.62° and sin θ/λ = 0.1605 per Å. Each element's sum is over its atoms in the calculated cell of 60, and holds their phases and thermal factors.

| Element | f (electrons) | Sum, real part | Imaginary part |
| --- | --- | --- | --- |
| F | 7.39 | −7.853 | −0.149 |
| K | 14.93 | 0.969 | 0.041 |
| Zn | 25.73 | 11.673 | 0.167 |
| Ag | 40.54 | 5.229 | 0.307 |
| Au | 70.54 | 2.929 | 0.025 |
| Tl | 72.04 | 1.896 | −0.064 |

Adding f times each sum gives |F| = 811.9 electrons. The line's strength is |F|² times the number of equivalent reflections, 2, times the Lorentz and polarisation factor (1 + cos²2θ)/(sin²θ·cos θ) = 29.9. Neutrons have the same form without the factor 1 + cos²2θ.

### Lines

From 2θ = 3.1° to 70°, 167 distinct reflections reach 1% of the strongest for X-rays or for neutrons. These are the 150 strongest. Reflections that overlap are listed apart.

| h k l | d (Å) | 2θ (°) | Equivalents | X-ray F (electrons) | X-ray strength (strongest = 100) | Neutron F (fm) | Neutron strength (strongest = 100) |
| --- | --- | --- | --- | --- | --- | --- | --- |
| 0 0 1 | 12.4646 | 7.09 | 2 | 6.0 | 0.1 | 5.5 | 1.9 |
| 0 1 0 | 8.0822 | 10.94 | 2 | 48.8 | 2.6 | 4.2 | 0.5 |
| 1 −1 0 | 6.7424 | 13.12 | 2 | 53.0 | 2.1 | 1.7 | 0.1 |
| 1 0 0 | 6.7329 | 13.14 | 2 | 49.9 | 1.9 | 3.9 | 0.3 |
| 0 0 2 | 6.2323 | 14.20 | 2 | 237.8 | 36.7 | 43.5 | 30.5 |
| 1 −1 1 | 6.1075 | 14.49 | 2 | 174.2 | 18.9 | 7.4 | 0.8 |
| −1 1 1 | 5.7678 | 15.35 | 2 | 167.6 | 15.6 | 3.3 | 0.1 |
| 1 −1 2 | 4.7409 | 18.70 | 2 | 62.5 | 1.4 | 6.1 | 0.3 |
| 1 1 −1 | 4.4363 | 20.00 | 2 | 64.0 | 1.3 | 6.0 | 0.3 |
| 1 −1 3 | 3.6503 | 24.36 | 2 | 190.1 | 7.7 | 26.7 | 4.0 |
| −1 1 3 | 3.4340 | 25.93 | 2 | 165.0 | 5.1 | 7.6 | 0.3 |
| 2 −2 0 | 3.3712 | 26.42 | 2 | 205.4 | 7.6 | 53.6 | 13.8 |
| 2 −2 1 | 3.3118 | 26.90 | 2 | 122.9 | 2.6 | 31.2 | 4.5 |
| −2 2 1 | 3.1996 | 27.86 | 2 | 55.9 | 0.5 | 19.0 | 1.6 |
| 0 0 4 | 3.1162 | 28.62 | 2 | 811.9 | 100.0 | 95.4 | 37.6 |
| 1 2 −1 | 3.0555 | 29.20 | 2 | 94.2 | 1.3 | 31.5 | 3.9 |
| 2 −2 2 | 3.0537 | 29.22 | 2 | 803.9 | 93.8 | 94.1 | 35.2 |
| 1 2 −2 | 2.9740 | 30.02 | 2 | 391.9 | 21.0 | 46.4 | 8.1 |
| 1 2 0 | 2.9613 | 30.15 | 2 | 393.2 | 21.0 | 43.8 | 7.2 |
| 1 −1 4 | 2.9052 | 30.75 | 2 | 99.3 | 1.3 | 22.2 | 1.8 |
| −2 2 2 | 2.8839 | 30.98 | 2 | 739.5 | 70.0 | 55.8 | 11.1 |
| 2 1 −1 | 2.7843 | 32.12 | 2 | 394.7 | 18.4 | 43.2 | 6.2 |
| 0 3 −1 | 2.7818 | 32.15 | 2 | 344.1 | 14.0 | 38.9 | 5.0 |
| 1 2 −3 | 2.7536 | 32.49 | 2 | 75.2 | 0.7 | 40.3 | 5.3 |
| 0 3 −2 | 2.7364 | 32.70 | 2 | 453.5 | 23.4 | 39.9 | 5.1 |
| 1 2 1 | 2.7335 | 32.74 | 2 | 68.3 | 0.5 | 46.3 | 6.9 |
| 2 1 0 | 2.7289 | 32.79 | 2 | 444.5 | 22.4 | 38.4 | 4.7 |
| 2 1 −2 | 2.7060 | 33.08 | 2 | 46.1 | 0.2 | 23.6 | 1.8 |
| 0 3 0 | 2.6941 | 33.23 | 2 | 51.4 | 0.3 | 24.4 | 1.9 |
| 0 3 −3 | 2.5756 | 34.80 | 2 | 318.0 | 10.1 | 43.2 | 5.3 |
| 2 1 1 | 2.5611 | 35.01 | 2 | 280.0 | 7.7 | 46.6 | 6.1 |
| 2 1 −3 | 2.5237 | 35.54 | 2 | 286.7 | 7.8 | 32.6 | 2.9 |
| 0 3 1 | 2.5063 | 35.80 | 2 | 338.7 | 10.7 | 42.0 | 4.8 |
| 1 2 −4 | 2.4725 | 36.30 | 2 | 381.5 | 13.2 | 53.2 | 7.5 |
| 1 2 2 | 2.4507 | 36.64 | 2 | 346.5 | 10.7 | 26.2 | 1.8 |
| 1 −1 5 | 2.3920 | 37.57 | 2 | 308.3 | 8.0 | 145.9 | 53.0 |
| 2 −2 4 | 2.3704 | 37.93 | 2 | 357.7 | 10.5 | 98.5 | 23.8 |
| 0 3 −4 | 2.3517 | 38.24 | 2 | 57.5 | 0.3 | 57.7 | 8.0 |
| 2 1 2 | 2.3344 | 38.53 | 2 | 61.6 | 0.3 | 56.0 | 7.5 |
| 2 1 −4 | 2.2922 | 39.27 | 2 | 444.8 | 15.1 | 72.9 | 12.2 |
| −1 1 5 | 2.2879 | 39.35 | 2 | 130.9 | 1.3 | 34.1 | 2.7 |
| 0 3 2 | 2.2733 | 39.61 | 2 | 453.7 | 15.4 | 78.2 | 13.8 |
| 3 0 −1 | 2.2654 | 39.76 | 2 | 313.4 | 7.3 | 185.2 | 77.1 |
| 1 −4 1 | 2.2626 | 39.81 | 2 | 321.5 | 7.6 | 193.0 | 83.6 |
| 3 −3 0 | 2.2475 | 40.09 | 2 | 82.9 | 0.5 | 34.3 | 2.6 |
| 1 −4 2 | 2.2471 | 40.09 | 2 | 389.8 | 11.1 | 72.9 | 11.8 |
| 3 0 0 | 2.2443 | 40.15 | 2 | 410.0 | 12.2 | 94.8 | 19.9 |
| 3 −3 1 | 2.2387 | 40.25 | 2 | 266.3 | 5.1 | 109.7 | 26.5 |
| −2 2 4 | 2.2142 | 40.72 | 2 | 421.1 | 12.5 | 180.6 | 70.3 |
| 3 0 −2 | 2.2137 | 40.73 | 2 | 295.6 | 6.1 | 0.9 | 0.0 |
| 1 −4 0 | 2.2058 | 40.88 | 2 | 316.3 | 7.0 | 20.8 | 0.9 |
| 1 2 −5 | 2.1919 | 41.15 | 2 | 298.9 | 6.1 | 183.2 | 71.0 |
| −3 3 1 | 2.1859 | 41.27 | 2 | 170.4 | 2.0 | 12.4 | 0.3 |
| 1 2 3 | 2.1716 | 41.55 | 2 | 298.1 | 6.0 | 180.8 | 67.9 |
| 3 −3 2 | 2.1618 | 41.75 | 2 | 10.0 | 0.0 | 59.0 | 7.2 |
| 0 3 −5 | 2.1140 | 42.74 | 2 | 320.3 | 6.5 | 44.2 | 3.9 |
| 2 1 3 | 2.0969 | 43.10 | 2 | 373.4 | 8.6 | 56.9 | 6.3 |
| 0 0 6 | 2.0774 | 43.53 | 2 | 139.5 | 1.2 | 64.2 | 7.9 |
| 2 1 −5 | 2.0562 | 44.00 | 2 | 384.5 | 8.7 | 66.6 | 8.3 |
| 0 3 3 | 2.0384 | 44.41 | 2 | 317.8 | 5.9 | 43.5 | 3.5 |
| 3 −3 3 | 2.0358 | 44.47 | 2 | 11.6 | 0.0 | 121.8 | 27.4 |
| 1 −4 4 | 2.0326 | 44.54 | 2 | 312.8 | 5.6 | 36.9 | 2.5 |
| 1 −1 6 | 2.0246 | 44.72 | 2 | 10.0 | 0.0 | 34.5 | 2.2 |
| 3 0 2 | 2.0224 | 44.78 | 2 | 321.6 | 5.9 | 40.7 | 3.0 |
| 3 0 −4 | 1.9571 | 46.36 | 2 | 298.2 | 4.7 | 27.4 | 1.3 |
| −1 4 2 | 1.9445 | 46.68 | 2 | 311.2 | 5.0 | 35.6 | 2.1 |
| 1 2 −6 | 1.9404 | 46.78 | 2 | 291.2 | 4.4 | 31.2 | 1.6 |
| 1 2 4 | 1.9229 | 47.23 | 2 | 319.0 | 5.1 | 53.7 | 4.8 |
| −3 3 3 | 1.9226 | 47.24 | 2 | 222.2 | 2.5 | 51.9 | 4.5 |
| 0 3 −6 | 1.8913 | 48.07 | 2 | 490.2 | 11.6 | 134.1 | 29.0 |
| 2 1 4 | 1.8758 | 48.49 | 2 | 478.2 | 10.9 | 131.7 | 27.6 |
| 2 1 −6 | 1.8393 | 49.52 | 2 | 143.5 | 0.9 | 111.7 | 19.1 |
| 2 −2 6 | 1.8251 | 49.93 | 2 | 659.4 | 19.3 | 118.8 | 21.4 |
| 0 3 4 | 1.8236 | 49.97 | 2 | 148.9 | 1.0 | 116.5 | 20.5 |
| 2 −5 1 | 1.8094 | 50.39 | 2 | 210.8 | 1.9 | 15.8 | 0.4 |
| 2 −5 2 | 1.8062 | 50.49 | 2 | 38.0 | 0.1 | 36.1 | 1.9 |
| 4 −1 0 | 1.8055 | 50.51 | 2 | 19.2 | 0.0 | 31.3 | 1.5 |
| −4 1 2 | 1.7802 | 51.28 | 2 | 469.5 | 9.2 | 166.3 | 40.1 |
| 2 −5 0 | 1.7754 | 51.43 | 2 | 492.5 | 10.1 | 175.0 | 44.1 |
| 2 −5 3 | 1.7665 | 51.71 | 2 | 328.9 | 4.4 | 43.2 | 2.7 |
| 4 −1 1 | 1.7631 | 51.81 | 2 | 374.2 | 5.7 | 51.4 | 3.8 |
| 1 −1 7 | 1.7514 | 52.18 | 2 | 43.6 | 0.1 | 97.2 | 13.3 |
| 1 −4 6 | 1.7212 | 53.17 | 2 | 300.3 | 3.5 | 34.6 | 1.6 |
| −2 2 6 | 1.7170 | 53.31 | 2 | 619.3 | 14.7 | 102.2 | 14.2 |
| −4 1 3 | 1.7169 | 53.32 | 2 | 445.4 | 7.6 | 110.7 | 16.7 |
| −2 5 1 | 1.7102 | 53.54 | 2 | 384.3 | 5.6 | 86.1 | 10.0 |
| 3 0 4 | 1.7101 | 53.54 | 2 | 292.9 | 3.2 | 29.9 | 1.2 |
| 2 −5 4 | 1.6969 | 53.99 | 2 | 416.9 | 6.5 | 78.3 | 8.2 |
| 0 3 −7 | 1.6945 | 54.08 | 2 | 235.4 | 2.1 | 23.0 | 0.7 |
| −1 1 7 | 1.6933 | 54.12 | 2 | 192.4 | 1.4 | 32.9 | 1.4 |
| 4 −1 2 | 1.6915 | 54.18 | 2 | 396.0 | 5.8 | 74.8 | 7.4 |
| 4 −4 1 | 1.6857 | 54.38 | 2 | 108.3 | 0.4 | 71.1 | 6.7 |
| 4 −4 0 | 1.6856 | 54.39 | 2 | 692.4 | 17.5 | 207.2 | 56.5 |
| 4 −4 2 | 1.6559 | 55.45 | 2 | 213.6 | 1.6 | 11.6 | 0.2 |
| −4 4 1 | 1.6554 | 55.46 | 2 | 199.6 | 1.4 | 67.8 | 5.9 |
| 2 1 −7 | 1.6495 | 55.68 | 2 | 248.3 | 2.1 | 20.1 | 0.5 |
| 3 0 −6 | 1.6449 | 55.85 | 2 | 284.1 | 2.8 | 41.0 | 2.1 |
| 0 3 5 | 1.6360 | 56.18 | 2 | 309.3 | 3.2 | 50.6 | 3.2 |
| −1 4 4 | 1.6331 | 56.29 | 2 | 281.7 | 2.7 | 40.8 | 2.1 |
| −4 1 4 | 1.6312 | 56.36 | 2 | 80.4 | 0.2 | 63.3 | 5.0 |
| −2 5 2 | 1.6233 | 56.66 | 2 | 101.9 | 0.3 | 74.9 | 6.9 |
| 4 −1 3 | 1.6010 | 57.52 | 2 | 83.3 | 0.2 | 42.9 | 2.2 |
| 4 −4 3 | 1.6005 | 57.54 | 2 | 177.2 | 1.0 | 42.8 | 2.2 |
| 3 −3 6 | 1.5803 | 58.35 | 2 | 125.8 | 0.5 | 40.5 | 1.9 |
| 0 0 8 | 1.5581 | 59.26 | 2 | 644.3 | 12.5 | 185.1 | 39.4 |
| 1 2 −8 | 1.5447 | 59.82 | 2 | 273.6 | 2.2 | 40.9 | 1.9 |
| 1 2 6 | 1.5323 | 60.36 | 2 | 268.4 | 2.1 | 37.5 | 1.6 |
| 2 4 −2 | 1.5277 | 60.56 | 2 | 760.7 | 16.6 | 299.7 | 100.0 |
| 4 −4 4 | 1.5269 | 60.60 | 2 | 551.5 | 8.7 | 95.7 | 10.2 |
| 0 3 −8 | 1.5253 | 60.66 | 2 | 43.2 | 0.1 | 39.5 | 1.7 |
| −2 5 3 | 1.5252 | 60.67 | 2 | 221.0 | 1.4 | 7.3 | 0.1 |
| 2 4 −3 | 1.5181 | 60.98 | 2 | 81.9 | 0.2 | 37.5 | 1.5 |
| 2 4 −1 | 1.5147 | 61.13 | 2 | 52.7 | 0.1 | 40.3 | 1.8 |
| 2 −5 6 | 1.5083 | 61.42 | 2 | 106.6 | 0.3 | 157.5 | 27.0 |
| 3 0 −7 | 1.5022 | 61.70 | 2 | 14.8 | 0.0 | 70.9 | 5.4 |
| 4 −1 4 | 1.5013 | 61.74 | 2 | 78.7 | 0.2 | 141.9 | 21.8 |
| −1 4 5 | 1.4916 | 62.19 | 2 | 14.0 | 0.0 | 75.3 | 6.1 |
| 2 4 −4 | 1.4870 | 62.40 | 2 | 134.2 | 0.5 | 53.8 | 3.1 |
| 2 1 −8 | 1.4869 | 62.41 | 2 | 403.7 | 4.4 | 150.7 | 24.2 |
| 2 4 0 | 1.4806 | 62.70 | 2 | 148.5 | 0.6 | 40.5 | 1.7 |
| 0 3 6 | 1.4754 | 62.95 | 2 | 399.9 | 4.2 | 146.4 | 22.5 |
| −5 2 2 | 1.4570 | 63.83 | 2 | 252.5 | 1.6 | 38.7 | 1.5 |
| 3 −6 0 | 1.4540 | 63.98 | 2 | 254.4 | 1.6 | 36.5 | 1.4 |
| −4 4 4 | 1.4419 | 64.58 | 2 | 497.7 | 6.2 | 57.5 | 3.4 |
| −4 1 6 | 1.4321 | 65.08 | 2 | 344.7 | 2.9 | 117.0 | 13.7 |
| 3 0 6 | 1.4273 | 65.33 | 2 | 233.1 | 1.3 | 32.1 | 1.0 |
| −2 5 4 | 1.4240 | 65.50 | 2 | 361.3 | 3.2 | 126.0 | 15.8 |
| 3 −6 4 | 1.4192 | 65.75 | 2 | 263.7 | 1.7 | 43.9 | 1.9 |
| 5 −2 2 | 1.4164 | 65.89 | 2 | 257.1 | 1.6 | 39.9 | 1.6 |
| −3 6 1 | 1.4152 | 65.95 | 2 | 10.8 | 0.0 | 37.7 | 1.4 |
| 2 −5 7 | 1.4072 | 66.38 | 2 | 334.4 | 2.6 | 118.8 | 13.7 |
| 4 −1 5 | 1.4001 | 66.76 | 2 | 393.4 | 3.6 | 157.2 | 23.9 |
| 4 2 −2 | 1.3922 | 67.19 | 2 | 150.6 | 0.5 | 39.3 | 1.5 |
| 0 6 −2 | 1.3909 | 67.26 | 2 | 124.9 | 0.4 | 49.0 | 2.3 |
| 4 2 −1 | 1.3866 | 67.50 | 2 | 135.7 | 0.4 | 47.2 | 2.1 |
| 0 3 −9 | 1.3811 | 67.80 | 2 | 253.9 | 1.4 | 32.3 | 1.0 |
| 2 4 −6 | 1.3768 | 68.04 | 2 | 529.7 | 6.3 | 87.2 | 7.2 |
| 1 −1 9 | 1.3753 | 68.13 | 2 | 88.9 | 0.2 | 42.3 | 1.7 |
| 3 0 −8 | 1.3741 | 68.19 | 2 | 241.4 | 1.3 | 60.3 | 3.4 |
| 2 1 7 | 1.3713 | 68.35 | 2 | 279.5 | 1.7 | 26.5 | 0.7 |
| 0 6 −4 | 1.3682 | 68.53 | 2 | 537.0 | 6.3 | 92.0 | 7.9 |
| −5 2 4 | 1.3677 | 68.55 | 2 | 285.2 | 1.8 | 105.4 | 10.4 |
| 2 4 2 | 1.3667 | 68.61 | 2 | 527.6 | 6.1 | 88.4 | 7.3 |
| −1 4 6 | 1.3648 | 68.72 | 2 | 230.2 | 1.2 | 40.5 | 1.5 |
| 4 2 0 | 1.3644 | 68.74 | 2 | 508.7 | 5.6 | 76.8 | 5.5 |
| −3 6 2 | 1.3628 | 68.84 | 2 | 266.9 | 1.5 | 84.2 | 6.6 |
| 4 2 −4 | 1.3530 | 69.41 | 2 | 486.2 | 5.1 | 53.9 | 2.7 |
| 5 −5 0 | 1.3485 | 69.67 | 2 | 80.8 | 0.1 | 40.3 | 1.5 |
| 2 1 −9 | 1.3484 | 69.68 | 2 | 284.2 | 1.7 | 45.7 | 1.9 |
| 0 6 0 | 1.3470 | 69.76 | 2 | 491.9 | 5.1 | 41.9 | 1.6 |

## Limits

As a test, six supercells were drawn from the harmonic phonons' own distribution of displacements, with zero-point motion. This is the rms force that the harmonic constants miss in them, as a share of the whole, at the first of 100, 300 and 600 K where it passes 40%. The test's supercell is smaller than the phonons', and has harmonic constants of its own. A large share need not shift an element's mean frequency much.

| T (K) | All atoms of F1-3 | F | K | Zn | Ag | Au | Tl |
| --- | --- | --- | --- | --- | --- | --- | --- |
| 300 | 41% | 39% | 33% | 34% | 71% | 25% | 45% |

Texture, absorption, anomalous scattering and diffuse scattering are left out. No thermal expansion could be calculated for F1-3, so its cell is the static one, and a warm sample's lines would shift. With the force constants interpolated between the supercell's own wave vectors, F1-3 has imaginary modes down to 0.24i THz, which are left out of any sum that meets them. At q = (1/2, 0, 1/2) in the conventional cell's reciprocal axes, interpolation gives 0.24i THz, and a supercell that holds that wave vector gives 0.22i THz. So the potential has a weak instability there, and values that hang on the lowest modes are unsure. In F1-3 41% of the rms force at 300 K isn't harmonic, so its values at that temperature and above are rough. No separate long-range electric term is added to the phonons, so the splitting of longitudinal from transverse optical modes is missing at Γ and rough near it.
